# Inelastic neutron scattering: Sn2B2OF8, polymorph S6

The nominal charges in Sn2B2OF8 are Sn +2, B +3, O -2 and F -1.

The phonons here are calculated in the learned interatomic potential that was used for the structure search.

A neutron that creates a phonon loses that phonon's energy, so the scattering at each momentum transfer Q maps the spectrum. For one mode of angular frequency ω and eigenvector e, the strength is |Σ b·exp(−Q·U·Q/2)·(Q·e)/√m|²·(n + 1)·ħ/(2ω). Σ runs over the primitive cell's N atoms, b is the natural element's coherent scattering length in pymatgen's table, U the atom's mean square displacement, m its mass and n the mode's occupation. The dynamical matrix is taken at Q with the atoms' positions in its phases, so e already holds the phase factor through which the atoms interfere. S(Q, E) is the sum of the strengths in an energy bin, averaged over the directions of Q, and divided by N and by the bin's width. Modes under 0.1 THz are left out.

## Polymorph S6

The phonons are the learned potential's, from a supercell of 2535 atoms. In each of 40 shells of Q, 0.25 1/Å thick, 100 vectors were drawn at random. The table gives S(Q, E) in thousandths of fm² per meV and atom, averaged over ranges of Q in 1/Å. Empty rows are skipped. Below the optical modes the scattering comes from few of the vectors, and is the least sure. Warming fills the low modes, but its thermal factor also weakens every one-phonon line, so the warm spectrum can lie under the cold one at high energies.

| Energy (meV) | 20 K, Q 0 to 2 | 20 K, Q 2 to 4 | 20 K, Q 4 to 6 | 20 K, Q 6 to 8 | 20 K, Q 8 to 10 | 300 K, Q 2 to 10 |
| --- | --- | --- | --- | --- | --- | --- |
| 0.0 to 2.6 | 1.5 | 12.2 | 44.1 | 54.3 | 89.2 | 225.2 |
| 2.6 to 5.2 | 5.4 | 46.3 | 133.4 | 189.0 | 314.7 | 450.4 |
| 5.2 to 7.8 | 8.2 | 56.9 | 144.8 | 245.1 | 363.7 | 361.1 |
| 7.8 to 10.4 | 8.3 | 60.3 | 150.7 | 254.0 | 407.3 | 282.7 |
| 10.4 to 13.0 | 5.3 | 49.2 | 119.6 | 210.5 | 312.5 | 184.9 |
| 13.0 to 15.7 | 4.2 | 44.4 | 103.1 | 169.0 | 260.8 | 133.6 |
| 15.7 to 18.3 | 2.4 | 21.4 | 57.9 | 99.5 | 136.5 | 67.7 |
| 18.3 to 20.9 | 2.4 | 14.0 | 34.5 | 65.0 | 91.2 | 41.0 |
| 20.9 to 23.5 | 1.0 | 8.8 | 22.4 | 34.4 | 56.0 | 23.3 |
| 23.5 to 26.1 | 2.1 | 14.2 | 35.5 | 61.2 | 91.4 | 36.3 |
| 26.1 to 28.7 | 1.9 | 11.2 | 26.6 | 47.6 | 66.5 | 26.6 |
| 28.7 to 31.3 | 1.6 | 7.7 | 22.4 | 35.7 | 57.9 | 21.3 |
| 31.3 to 33.9 | 0.7 | 6.7 | 15.4 | 28.6 | 38.7 | 14.6 |
| 33.9 to 36.5 | 0.8 | 4.7 | 14.3 | 21.4 | 30.1 | 10.8 |
| 36.5 to 39.1 | 3.1 | 19.0 | 54.4 | 85.1 | 132.3 | 39.4 |
| 39.1 to 41.7 | 1.6 | 7.6 | 18.5 | 28.7 | 47.5 | 13.3 |
| 41.7 to 44.4 | 1.0 | 3.7 | 10.2 | 17.4 | 26.4 | 8.2 |
| 44.4 to 47.0 | 0.6 | 2.3 | 6.6 | 11.2 | 17.9 | 5.3 |
| 47.0 to 49.6 | 1.6 | 8.1 | 25.1 | 41.3 | 56.0 | 16.2 |
| 49.6 to 52.2 | 0.7 | 2.7 | 7.0 | 12.0 | 17.2 | 5.2 |
| 54.8 to 57.4 | 0.8 | 4.5 | 16.1 | 24.1 | 36.0 | 9.9 |
| 57.4 to 60.0 | 0.2 | 1.4 | 6.2 | 9.1 | 12.6 | 3.5 |
| 60.0 to 62.6 | 1.1 | 5.2 | 25.6 | 33.6 | 52.6 | 13.2 |
| 67.8 to 70.4 | 0.9 | 3.2 | 14.2 | 21.5 | 28.3 | 7.5 |
| 70.4 to 73.1 | 0.1 | 0.6 | 3.3 | 4.4 | 7.3 | 1.9 |
| 73.1 to 75.7 | 0.3 | 1.8 | 12.9 | 13.5 | 23.3 | 6.1 |
| 75.7 to 78.3 | 0.2 | 0.8 | 3.4 | 5.3 | 7.4 | 2.1 |
| 78.3 to 80.9 | 0.6 | 1.9 | 9.5 | 13.2 | 19.9 | 5.6 |
| 91.3 to 93.9 | 1.1 | 2.8 | 9.8 | 18.0 | 22.4 | 6.5 |
| 99.2 to 101.8 | 0.6 | 1.8 | 6.7 | 11.3 | 14.3 | 4.2 |
| 101.8 to 104.4 | 0.4 | 1.0 | 3.8 | 5.4 | 8.2 | 2.3 |
| 117.4 to 120.0 | 0.1 | 0.9 | 2.2 | 3.9 | 5.7 | 1.6 |
| 120.0 to 122.6 | 0.3 | 3.2 | 5.4 | 12.9 | 15.6 | 4.7 |
| 122.6 to 125.2 | 0.0 | 0.3 | 0.4 | 0.6 | 1.2 | 0.3 |
| 125.2 to 127.9 | 0.1 | 0.6 | 1.3 | 2.2 | 3.7 | 0.9 |
| 127.9 to 130.5 | 0.4 | 4.6 | 6.6 | 17.9 | 19.5 | 6.1 |
| 130.5 to 133.1 | 0.6 | 6.2 | 8.7 | 22.1 | 29.9 | 8.7 |
| 133.1 to 135.7 | 0.3 | 3.6 | 4.5 | 11.6 | 14.1 | 4.4 |
| 135.7 to 138.3 | 0.3 | 3.6 | 5.2 | 12.2 | 17.3 | 5.2 |
| 138.3 to 140.9 | 0.0 | 0.7 | 0.7 | 2.1 | 3.4 | 0.9 |
| 140.9 to 143.5 | 0.2 | 2.3 | 2.9 | 7.8 | 10.3 | 3.1 |
| 143.5 to 146.1 | 0.1 | 1.2 | 2.4 | 3.6 | 4.4 | 1.6 |
| 146.1 to 148.7 | 0.0 | 0.6 | 0.8 | 2.1 | 2.0 | 0.8 |
| 148.7 to 151.3 | 0.0 | 0.3 | 0.3 | 1.4 | 1.1 | 0.4 |
| 151.3 to 153.9 | 0.0 | 0.1 | 0.1 | 0.2 | 0.6 | 0.1 |

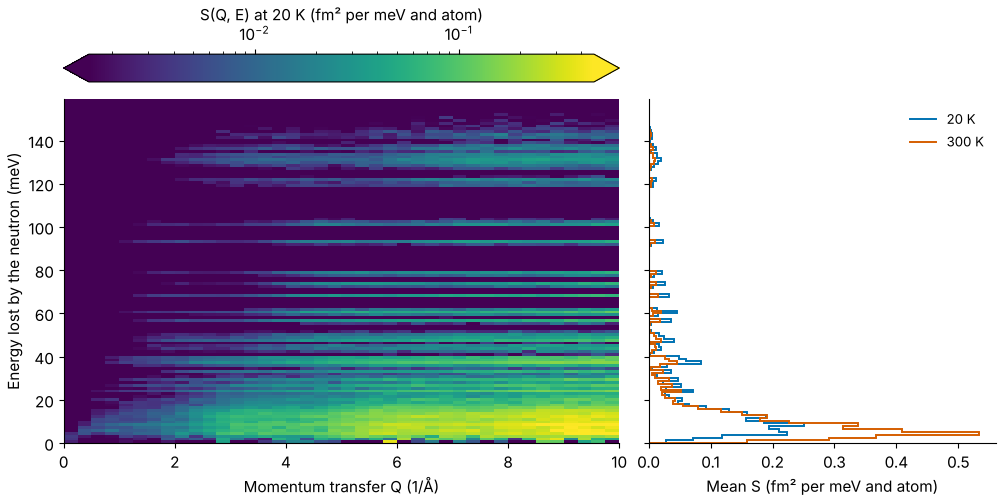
The coherent one-phonon scattering by a powder of S6 at 20 K (left, on a logarithmic scale), and its mean over Q from 2 to 10 1/Å at two temperatures (right). The speckle comes from sampling 100 vectors in each shell of Q.

These are the peaks of the mean spectrum at 20 K. A peak is a bin, 1.30 meV wide, that stands over three combined standard errors above the dip between it and any higher one. The search starts after the first bin that lies wholly above 0.1 THz, and at most the ten highest are listed.

| Energy (meV) | THz | S (fm² per meV and atom) | Standard error of S over ten batches of directions |
| --- | --- | --- | --- |
| 8.5 | 2.05 | 0.2504 | ±0.0064 |
| 12.4 | 3.00 | 0.1889 | ±0.0042 |
| 20.2 | 4.89 | 0.0545 | ±0.0014 |
| 24.1 | 5.84 | 0.0725 | ±0.0015 |
| 26.7 | 6.47 | 0.0530 | ±0.0014 |
| 29.4 | 7.10 | 0.0477 | ±0.0021 |
| 37.2 | 8.99 | 0.0851 | ±0.0015 |
| 47.6 | 11.51 | 0.0408 | ±0.0005 |
| 56.8 | 13.72 | 0.0361 | ±0.0005 |
| 60.7 | 14.67 | 0.0452 | ±0.0014 |

## Limits

As a test, six supercells were drawn from the harmonic phonons' own distribution of displacements, with zero-point motion. This is the rms force that the harmonic constants miss in them, as a share of the whole, at the first of 100, 300 and 600 K where it passes 40%. The test's supercell is smaller than the phonons', and has harmonic constants of its own. A large share need not shift an element's mean frequency much.

| T (K) | All atoms of S6 | B | O | F | Sn |
| --- | --- | --- | --- | --- | --- |
| 300 | 31% | 25% | 26% | 35% | 44% |
| 600 | 44% | 30% | 39% | 51% | 52% |

The bars cover the sampling alone. Incoherent scattering, absorption, scattering by several phonons and the modes' widths are left out, as is which Q and E an instrument can reach. With the force constants interpolated between the supercell's own wave vectors, S6 has imaginary modes down to 0.11i THz, which are left out of any sum that meets them. At q = (−1/25, 1/25, 1/25) in the conventional cell's reciprocal axes, interpolation gives 0.11i THz, and a supercell that holds that wave vector gives 0.21 THz. So that mode is an artefact of the interpolation. In S6 44% of the rms force at 600 K isn't harmonic, so its values at that temperature and above are rough. For Sn in S6 44% of the rms force isn't harmonic at 300 K, so that element's motion is rough from there. No separate long-range electric term is added to the phonons, so the splitting of longitudinal from transverse optical modes is missing at Γ and rough near it. Neutrons are strongly absorbed by natural B, and that absorption is left out.
